# Permittivity and Born charges: Ba12Mg7Be2As6Cl24, polymorph F1

The nominal charges in Ba12Mg7Be2As6Cl24 are Ba +2, Mg +2, Be +2, As -3 and Cl -1.

The state of this polymorph that was run is F1-1.

## The electrons' response

A steady field polarises the electrons while the nuclei stay where they are. Density-functional perturbation theory gives that response, local fields included, here in r²SCAN in our DFT code, starting from a mesh of 3×2×1 k-points. The cell is the one that was relaxed for the vibrations, in r²SCAN+rVV10, and the axes are its Cartesian ones. The gap in this run is 2.26 eV.

It returned the following, as our script lays it out, with the sites numbered from 0 in the order Be1, Be2, Mg1, Mg2, Mg3, Mg4, Mg5, Mg6, Mg7, Cl1, Cl2, Cl3, Cl4, Cl5, Cl6, Cl7, Cl8, Cl9, Cl10, Cl11, Cl12, Cl13, Cl14, Cl15, Cl16, Cl17, Cl18, Cl19, Cl20, Cl21, Cl22, Cl23, Cl24, As1, As2, As3, As4, As5, As6, Ba1, Ba2, Ba3, Ba4, Ba5, Ba6, Ba7, Ba8, Ba9, Ba10, Ba11, Ba12.

```
  ε∞ (high-frequency dielectric tensor):
        3.992178     0.010642    -0.025427
        0.010642     4.065310     0.010036
       -0.025427     0.010036     3.380443
  Born effective charges Z* (e; rows j = field, columns β = displacement):
    site 0:
          1.108754     0.377457    -1.005016
          0.180555     1.782505     0.422843
         -0.441330     0.246834     0.106349
    site 1:
          1.083689     0.485032    -0.863420
          0.296346     1.608504     0.527195
         -0.447715     0.190952     0.039916
    site 2:
          1.702615    -0.034267    -0.016905
          0.018622     2.020012     0.136943
         -0.028895     0.087728     1.456991
    site 3:
          2.474851    -0.098632    -0.125524
         -0.114246     2.078358     0.202554
          0.011044    -0.076236     1.020649
    site 4:
          1.644373    -0.298672    -0.061145
         -0.015813     1.996297    -0.019336
          0.091493     0.041577     1.165621
    site 5:
          2.400167    -0.119389     0.343783
         -0.062707     1.808243    -0.167421
          0.003823     0.119438     1.058334
    site 6:
          2.522543     0.020859     0.244656
          0.158849     2.013967    -0.314280
         -0.007672     0.047555     1.008536
    site 7:
          1.596934     0.104453    -0.135071
         -0.025694     2.309551     0.282244
         -0.073590     0.093848     1.163783
    site 8:
          1.542709    -0.224216    -0.026102
         -0.152427     2.244560    -0.185387
          0.088927     0.037161     1.371725
    site 9:
         -1.235215     0.166841    -0.204540
          0.090982    -1.502328    -0.003029
         -0.122652     0.053901    -1.437747
    site 10:
         -1.335856     0.138664    -0.122314
          0.132676    -1.633177    -0.204252
         -0.138359    -0.214180    -1.255758
    site 11:
         -1.249076    -0.044443     0.011588
         -0.044983    -1.342108    -0.014200
          0.002587     0.013046    -1.547846
    site 12:
         -1.264912     0.022670     0.014411
          0.023920    -1.320530     0.002792
         -0.007031     0.013619    -1.547058
    site 13:
         -1.279696    -0.021882     0.018666
         -0.029730    -1.339811    -0.027090
          0.032008     0.001054    -1.537791
    site 14:
         -1.308073     0.041230     0.050476
          0.020706    -1.221853     0.012376
          0.003040    -0.009768    -1.531773
    site 15:
         -1.092802     0.017436    -0.008108
         -0.068394    -1.398953    -0.266333
         -0.087409    -0.170407    -1.584221
    site 16:
         -1.080747    -0.057504     0.068723
         -0.175512    -1.373516    -0.227383
          0.035782    -0.116471    -1.581845
    site 17:
         -1.290489     0.051182    -0.046575
          0.026141    -1.306817     0.009999
         -0.050657     0.007923    -1.556440
    site 18:
         -1.330575    -0.009877     0.057394
         -0.013704    -1.323943    -0.126359
          0.106289    -0.082679    -1.292667
    site 19:
         -1.278469    -0.030364     0.028178
         -0.031376    -1.314540     0.009793
          0.027916     0.026624    -1.535720
    site 20:
         -1.255408    -0.087466     0.042498
         -0.051342    -1.300925     0.016230
          0.002671     0.033649    -1.569933
    site 21:
         -1.311943    -0.006524    -0.010910
         -0.039925    -1.285445     0.033206
         -0.012376     0.034484    -1.538928
    site 22:
         -1.281197    -0.004185     0.057136
          0.040302    -1.284776    -0.002944
          0.020364     0.012457    -1.529168
    site 23:
         -1.136516     0.104242     0.065816
          0.141573    -1.258952     0.098749
         -0.014322    -0.064832    -1.404096
    site 24:
         -1.331985    -0.082425     0.004108
         -0.052428    -1.289934    -0.032439
         -0.025339    -0.060361    -1.524707
    site 25:
         -1.316698    -0.047277    -0.002669
         -0.051167    -1.529763    -0.066657
          0.027678     0.001605    -1.231314
    site 26:
         -1.270250     0.020710    -0.014961
          0.017116    -1.302703     0.028604
         -0.026133     0.035129    -1.554560
    site 27:
         -1.269416     0.037473     0.025568
          0.037221    -1.317136     0.003082
          0.000250     0.009301    -1.544731
    site 28:
         -1.242166    -0.033605     0.005113
         -0.033615    -1.322271     0.009616
          0.001942     0.024249    -1.584404
    site 29:
         -1.323746    -0.019217     0.088767
          0.018095    -1.319258    -0.025174
          0.038527    -0.023822    -1.518195
    site 30:
         -1.265772     0.082854    -0.009670
          0.069384    -1.342214     0.008895
         -0.012439     0.030290    -1.553832
    site 31:
         -1.321759     0.041631     0.022953
          0.025234    -1.271050    -0.010993
          0.004209     0.001756    -1.488895
    site 32:
         -1.279498    -0.094916     0.294721
         -0.028274    -1.343917     0.033651
          0.220371    -0.068576    -1.342194
    site 33:
         -2.922940    -0.355463     0.000342
         -0.635922    -2.938207    -0.003905
          0.002844    -0.039585    -1.254739
    site 34:
         -2.575504     0.008989    -0.477506
          0.124674    -3.227811     0.130999
         -0.216394     0.008458    -1.235689
    site 35:
         -2.712453    -0.281285     0.136539
         -0.279574    -2.558147     0.221967
          0.089989     0.097240    -1.371655
    site 36:
         -2.680866     0.290114     0.553843
          0.406963    -2.687044     0.011975
          0.290226     0.006129    -1.043776
    site 37:
         -2.974892    -0.300629     0.099232
         -0.385716    -2.523587    -0.159758
          0.018175    -0.079717    -1.188465
    site 38:
         -2.613024     0.296315     0.500176
          0.576144    -3.066740    -0.163116
          0.324546    -0.078060    -1.124784
    site 39:
          2.566869     0.029529    -0.018587
          0.032883     2.587487     0.014217
          0.005888     0.004419     3.140954
    site 40:
          2.540783    -0.021057    -0.070633
          0.000192     2.784442     0.115584
         -0.053128     0.070626     3.047711
    site 41:
          2.666942    -0.077144     0.137746
         -0.127514     2.822831     0.058837
          0.149489     0.105242     2.871171
    site 42:
          2.747634    -0.086776     0.234423
          0.004640     2.379457    -0.165339
          0.054166    -0.240178     2.303634
    site 43:
          2.534304    -0.006270    -0.020952
         -0.021882     2.601626    -0.002503
          0.012973    -0.029691     3.220288
    site 44:
          2.559522    -0.021601    -0.039584
         -0.027185     2.600614     0.002408
         -0.012024    -0.014861     3.128297
    site 45:
          2.269194     0.160721    -0.102418
          0.063544     2.545557    -0.198809
          0.072727    -0.085444     2.645047
    site 46:
          2.321186    -0.001328    -0.037681
         -0.038106     2.556794    -0.126559
          0.024738    -0.072355     2.706008
    site 47:
          2.528421     0.016975    -0.028597
          0.024011     2.615962     0.011011
         -0.020055     0.011653     3.207934
    site 48:
          2.524520    -0.041438     0.000125
         -0.019671     2.725281     0.091672
         -0.015504     0.035742     3.044944
    site 49:
          2.630352     0.043244     0.143349
          0.048151     2.741430     0.080394
         -0.034506     0.114994     2.887156
    site 50:
          2.865583    -0.050769     0.198556
         -0.052015     2.423979    -0.064567
          0.082850    -0.091460     2.417882
  Z* charge neutrality: 0.01987428 e pre-enforcement
  ε∞ is read to err by 0.012573, Z* by 0.013186 e
```

This build chooses its own k-points for the field. Its relative estimates, times the values, put the error of ε∞ at 0.0126 and that of the charges at 0.0132 e.

The principal values of the electronic permittivity ε∞ are 3.379, 3.992 and 4.067, with a mean of 3.813. Their square roots, 1.838, 1.998 and 2.017, are the refractive indices well below the gap and above the vibrations.

## Born charges

A Born charge Z*(αβ) is the dipole along α that appears for each Å that the atom moves along β, which is also the force along β in a field along α. The charges have to sum to zero over the cell. Our DFT code's raw ones missed that by 0.02 e, which it took off itself. The printed tensors come to the following in e, for one atom of each site:

| Site | Atoms | Mean | Principal values of the symmetric part |
| --- | --- | --- | --- |
| Be1 | 1 | 0.999 | -0.36 1.47 1.89 |
| Be2 | 1 | 0.911 | -0.40 1.31 1.82 |
| Mg1 | 1 | 1.727 | 1.43 1.70 2.04 |
| Mg2 | 1 | 1.858 | 1.02 2.05 2.51 |
| Mg3 | 1 | 1.602 | 1.16 1.59 2.06 |
| Mg4 | 1 | 1.756 | 1.04 1.79 2.44 |
| Mg5 | 1 | 1.848 | 0.98 2.02 2.54 |
| Mg6 | 1 | 1.690 | 1.11 1.62 2.34 |
| Mg7 | 1 | 1.720 | 1.36 1.50 2.30 |
| Cl1 | 1 | -1.392 | -1.61 -1.45 -1.12 |
| Cl2 | 1 | -1.408 | -1.74 -1.43 -1.05 |
| Cl3 | 1 | -1.380 | -1.55 -1.36 -1.23 |
| Cl4 | 1 | -1.378 | -1.55 -1.33 -1.26 |
| Cl5 | 1 | -1.386 | -1.54 -1.35 -1.27 |
| Cl6 | 1 | -1.354 | -1.53 -1.32 -1.21 |
| Cl7 | 1 | -1.359 | -1.73 -1.25 -1.09 |
| Cl8 | 1 | -1.345 | -1.68 -1.34 -1.02 |
| Cl9 | 1 | -1.385 | -1.57 -1.33 -1.26 |
| Cl10 | 1 | -1.316 | -1.44 -1.34 -1.17 |
| Cl11 | 1 | -1.376 | -1.54 -1.33 -1.26 |
| Cl12 | 1 | -1.375 | -1.57 -1.35 -1.21 |
| Cl13 | 1 | -1.379 | -1.54 -1.33 -1.27 |
| Cl14 | 1 | -1.365 | -1.54 -1.30 -1.26 |
| Cl15 | 1 | -1.267 | -1.41 -1.34 -1.06 |
| Cl16 | 1 | -1.382 | -1.54 -1.37 -1.24 |
| Cl17 | 1 | -1.359 | -1.54 -1.31 -1.22 |
| Cl18 | 1 | -1.376 | -1.56 -1.31 -1.26 |
| Cl19 | 1 | -1.377 | -1.55 -1.34 -1.25 |
| Cl20 | 1 | -1.383 | -1.59 -1.33 -1.23 |
| Cl21 | 1 | -1.387 | -1.54 -1.32 -1.30 |
| Cl22 | 1 | -1.387 | -1.56 -1.39 -1.22 |
| Cl23 | 1 | -1.361 | -1.49 -1.34 -1.25 |
| Cl24 | 1 | -1.322 | -1.57 -1.35 -1.04 |
| As1 | 1 | -2.372 | -3.43 -2.44 -1.25 |
| As2 | 1 | -2.346 | -3.24 -2.65 -1.15 |
| As3 | 1 | -2.214 | -2.95 -2.35 -1.35 |
| As4 | 1 | -2.137 | -3.08 -2.40 -0.94 |
| As5 | 1 | -2.229 | -3.16 -2.35 -1.17 |
| As6 | 1 | -2.268 | -3.38 -2.41 -1.02 |
| Ba1 | 1 | 2.765 | 2.54 2.61 3.14 |
| Ba2 | 1 | 2.791 | 2.53 2.76 3.08 |
| Ba3 | 1 | 2.787 | 2.54 2.87 2.95 |
| Ba4 | 1 | 2.477 | 2.12 2.49 2.82 |
| Ba5 | 1 | 2.785 | 2.53 2.60 3.22 |
| Ba6 | 1 | 2.763 | 2.55 2.61 3.13 |
| Ba7 | 1 | 2.487 | 2.23 2.47 2.76 |
| Ba8 | 1 | 2.528 | 2.32 2.51 2.76 |
| Ba9 | 1 | 2.784 | 2.52 2.62 3.21 |
| Ba10 | 1 | 2.765 | 2.52 2.72 3.06 |
| Ba11 | 1 | 2.753 | 2.61 2.70 2.95 |
| Ba12 | 1 | 2.569 | 2.33 2.46 2.92 |

The mean Born charges are +0.95 on Be (nominally +2), +1.74 on Mg (nominally +2), -1.37 on Cl (nominally -1), -2.26 on As (nominally -3) and +2.69 on Ba (nominally +2). A Born charge differs from the ion's own charge because electrons shift along the bonds as their lengths change. The nominal charges are only those assumed for the formula, and needn't be the ions' own.

## The lattice's part

In a slow field the ions move too, along the modes that were calculated for the vibrations at Γ. A mode with the mass-weighted eigenvector e has the dipole p(α) = Σ Z*(αβ) e(β)/√m, summed over the atoms, and adds 4π(e²/4πε₀) p(α) p(β)/(V ω²) to the permittivity, where e²/4πε₀ = 14.400 eV Å.

For the mode that adds most, at 32 cm⁻¹ (A), |p|² is 0.02143 e²/amu, ω² is 0.00388 eV/Å²/amu and V is 1449.56 Å³. So it adds 4π × 14.400 × 0.02143/(1449.56 × 0.00388) = 0.690 to the trace, or 0.230 to the mean. All the real modes that carry a dipole follow.

| cm⁻¹ | Symmetry | Dipole p (e/√amu) | Δε xx | yy | zz | yz | xz | xy | Mean |
| --- | --- | --- | --- | --- | --- | --- | --- | --- | --- |
| 28.7 | A | 0.0545 0.0361 0.0068 | 0.122 | 0.054 | 0.002 | 0.010 | 0.015 | 0.081 | 0.059 |
| 30.7 | A | -0.0513 0.0099 0.0032 | 0.095 | 0.004 | 0.000 | 0.001 | -0.006 | -0.018 | 0.033 |
| 32.5 | A | 0.1408 -0.0297 0.0269 | 0.638 | 0.028 | 0.023 | -0.026 | 0.122 | -0.134 | 0.230 |
| 34.1 | A | 0.0357 0.0782 0.0201 | 0.037 | 0.179 | 0.012 | 0.046 | 0.021 | 0.082 | 0.076 |
| 38.6 | A | 0.0286 -0.0205 -0.0403 | 0.019 | 0.010 | 0.037 | 0.019 | -0.026 | -0.013 | 0.022 |
| 40.8 | A | -0.0492 -0.0035 -0.0271 | 0.050 | 0.000 | 0.015 | 0.002 | 0.027 | 0.004 | 0.022 |
| 41.8 | A | -0.1307 0.0109 -0.0658 | 0.333 | 0.002 | 0.084 | -0.014 | 0.167 | -0.028 | 0.140 |
| 45.1 | A | 0.1408 -0.0618 -0.0467 | 0.331 | 0.064 | 0.036 | 0.048 | -0.110 | -0.145 | 0.144 |
| 46.9 | A | 0.0138 -0.0579 0.1132 | 0.003 | 0.052 | 0.198 | -0.101 | 0.024 | -0.012 | 0.084 |
| 50.1 | A | -0.0327 0.0263 0.0048 | 0.014 | 0.009 | 0.000 | 0.002 | -0.002 | -0.012 | 0.008 |
| 51.3 | A | -0.1234 -0.0161 -0.0227 | 0.197 | 0.003 | 0.007 | 0.005 | 0.036 | 0.026 | 0.069 |
| 53.9 | A | -0.1187 -0.0633 0.0029 | 0.165 | 0.047 | 0.000 | -0.002 | -0.004 | 0.088 | 0.071 |
| 54.5 | A | 0.0936 -0.0034 0.0581 | 0.100 | 0.000 | 0.039 | -0.002 | 0.062 | -0.004 | 0.046 |
| 55.2 | A | -0.1340 -0.0809 0.0132 | 0.200 | 0.073 | 0.002 | -0.012 | -0.020 | 0.121 | 0.092 |
| 56.1 | A | -0.0294 0.0098 -0.1633 | 0.009 | 0.001 | 0.288 | -0.017 | 0.052 | -0.003 | 0.099 |
| 56.5 | A | 0.1138 -0.0591 -0.0766 | 0.138 | 0.037 | 0.062 | 0.048 | -0.093 | -0.072 | 0.079 |
| 58.0 | A | -0.0805 -0.0018 -0.0838 | 0.065 | 0.000 | 0.071 | 0.002 | 0.068 | 0.001 | 0.045 |
| 58.9 | A | -0.0403 0.0242 -0.1627 | 0.016 | 0.006 | 0.259 | -0.038 | 0.064 | -0.010 | 0.093 |
| 61.6 | A | -0.0316 0.0461 0.0434 | 0.009 | 0.019 | 0.017 | 0.018 | -0.012 | -0.013 | 0.015 |
| 62.8 | A | -0.0302 -0.0619 0.0254 | 0.008 | 0.033 | 0.006 | -0.014 | -0.007 | 0.016 | 0.015 |
| 65.1 | A | 0.0802 0.0467 -0.0294 | 0.052 | 0.017 | 0.007 | -0.011 | -0.019 | 0.030 | 0.025 |
| 65.5 | A | 0.0188 -0.0263 -0.1382 | 0.003 | 0.005 | 0.151 | 0.029 | -0.021 | -0.004 | 0.053 |
| 66.4 | A | 0.0037 0.0215 0.0293 | 0.000 | 0.004 | 0.007 | 0.005 | 0.001 | 0.001 | 0.003 |
| 67.3 | A | 0.0039 0.0018 -0.0411 | 0.000 | 0.000 | 0.013 | -0.001 | -0.001 | 0.000 | 0.004 |
| 70.1 | A | 0.0472 0.0383 0.0559 | 0.015 | 0.010 | 0.022 | 0.015 | 0.018 | 0.012 | 0.016 |
| 71.0 | A | 0.0182 -0.0360 -0.0677 | 0.002 | 0.009 | 0.031 | 0.016 | -0.008 | -0.004 | 0.014 |
| 72.4 | A | 0.1218 -0.0185 0.1106 | 0.096 | 0.002 | 0.079 | -0.013 | 0.087 | -0.015 | 0.059 |
| 72.8 | A | -0.0259 -0.0786 0.1215 | 0.004 | 0.040 | 0.095 | -0.061 | -0.020 | 0.013 | 0.046 |
| 73.4 | A | -0.1421 0.0960 -0.0303 | 0.127 | 0.058 | 0.006 | -0.018 | 0.027 | -0.086 | 0.064 |
| 74.0 | A | -0.1672 0.0136 0.0006 | 0.173 | 0.001 | 0.000 | 0.000 | -0.001 | -0.014 | 0.058 |
| 76.3 | A | 0.0982 -0.0446 -0.0425 | 0.056 | 0.012 | 0.011 | 0.011 | -0.024 | -0.026 | 0.026 |
| 78.4 | A | 0.0878 -0.1115 0.0565 | 0.043 | 0.069 | 0.018 | -0.035 | 0.027 | -0.054 | 0.043 |
| 82.3 | A | -0.0370 0.1007 0.0568 | 0.007 | 0.051 | 0.016 | 0.029 | -0.011 | -0.019 | 0.025 |
| 84.0 | A | 0.1593 -0.1003 -0.0415 | 0.122 | 0.048 | 0.008 | 0.020 | -0.032 | -0.077 | 0.060 |
| 84.4 | A | 0.0271 0.0828 0.1215 | 0.003 | 0.033 | 0.070 | 0.048 | 0.016 | 0.011 | 0.036 |
| 86.4 | A | -0.1088 -0.0347 -0.0694 | 0.054 | 0.005 | 0.022 | 0.011 | 0.034 | 0.017 | 0.027 |
| 88.9 | A | 0.1047 0.0194 0.0650 | 0.047 | 0.002 | 0.018 | 0.005 | 0.029 | 0.009 | 0.022 |
| 91.5 | A | -0.2384 0.0501 0.0003 | 0.230 | 0.010 | 0.000 | 0.000 | 0.000 | -0.048 | 0.080 |
| 93.1 | A | -0.1206 0.0268 -0.0811 | 0.057 | 0.003 | 0.026 | -0.009 | 0.038 | -0.013 | 0.029 |
| 96.2 | A | 0.0524 -0.0552 0.0558 | 0.010 | 0.011 | 0.011 | -0.011 | 0.011 | -0.011 | 0.011 |
| 96.6 | A | -0.0363 0.0565 0.1410 | 0.005 | 0.012 | 0.072 | 0.029 | -0.019 | -0.007 | 0.030 |
| 98.4 | A | -0.0526 0.0698 0.1299 | 0.010 | 0.017 | 0.059 | 0.032 | -0.024 | -0.013 | 0.029 |
| 99.2 | A | -0.0033 -0.0489 0.0203 | 0.000 | 0.008 | 0.001 | -0.003 | 0.000 | 0.001 | 0.003 |
| 100.3 | A | 0.1376 -0.0241 -0.1072 | 0.064 | 0.002 | 0.039 | 0.009 | -0.050 | -0.011 | 0.035 |
| 101.6 | A | -0.0698 -0.0533 0.2197 | 0.016 | 0.009 | 0.159 | -0.038 | -0.050 | 0.012 | 0.061 |
| 102.9 | A | -0.0800 0.2099 0.1102 | 0.021 | 0.141 | 0.039 | 0.074 | -0.028 | -0.054 | 0.067 |
| 104.3 | A | 0.1502 -0.0226 -0.1608 | 0.070 | 0.002 | 0.081 | 0.011 | -0.075 | -0.011 | 0.051 |
| 105.7 | A | 0.0353 -0.1240 0.0235 | 0.004 | 0.047 | 0.002 | -0.009 | 0.003 | -0.013 | 0.017 |
| 106.7 | A | -0.0012 -0.0173 -0.0811 | 0.000 | 0.001 | 0.020 | 0.004 | 0.000 | 0.000 | 0.007 |
| 108.3 | A | -0.1046 -0.0139 -0.0728 | 0.032 | 0.001 | 0.015 | 0.003 | 0.022 | 0.004 | 0.016 |
| 109.9 | A | 0.2749 0.0334 -0.1690 | 0.212 | 0.003 | 0.080 | -0.016 | -0.130 | 0.026 | 0.099 |
| 111.1 | A | -0.0550 -0.0604 -0.0068 | 0.008 | 0.010 | 0.000 | 0.001 | 0.001 | 0.009 | 0.006 |
| 112.0 | A | 0.1027 -0.0275 0.0976 | 0.029 | 0.002 | 0.026 | -0.007 | 0.027 | -0.008 | 0.019 |
| 113.0 | A | 0.1121 0.0882 -0.0783 | 0.033 | 0.021 | 0.016 | -0.018 | -0.023 | 0.026 | 0.023 |
| 114.8 | A | -0.1199 -0.0691 0.0559 | 0.037 | 0.012 | 0.008 | -0.010 | -0.017 | 0.021 | 0.019 |
| 115.9 | A | 0.2379 0.0844 -0.0081 | 0.143 | 0.018 | 0.000 | -0.002 | -0.005 | 0.051 | 0.054 |
| 116.0 | A | 0.1718 -0.1546 0.0160 | 0.075 | 0.060 | 0.001 | -0.006 | 0.007 | -0.067 | 0.045 |
| 117.9 | A | -0.1355 -0.0205 -0.0403 | 0.045 | 0.001 | 0.004 | 0.002 | 0.013 | 0.007 | 0.017 |
| 119.5 | A | -0.1674 -0.1842 -0.0090 | 0.067 | 0.081 | 0.000 | 0.004 | 0.004 | 0.073 | 0.049 |
| 120.5 | A | 0.0908 -0.0130 0.2202 | 0.019 | 0.000 | 0.113 | -0.007 | 0.047 | -0.003 | 0.044 |
| 121.9 | A | -0.0254 -0.1470 0.0939 | 0.001 | 0.049 | 0.020 | -0.032 | -0.005 | 0.009 | 0.024 |
| 123.3 | A | -0.0756 -0.2519 0.0907 | 0.013 | 0.142 | 0.018 | -0.051 | -0.015 | 0.043 | 0.058 |
| 123.8 | A | -0.0918 -0.2349 -0.1286 | 0.019 | 0.122 | 0.037 | 0.067 | 0.026 | 0.048 | 0.059 |
| 126.3 | A | 0.0252 -0.3598 0.1188 | 0.001 | 0.275 | 0.030 | -0.091 | 0.006 | -0.019 | 0.102 |
| 127.1 | A | -0.1986 -0.2411 0.0502 | 0.083 | 0.122 | 0.005 | -0.025 | -0.021 | 0.101 | 0.070 |
| 128.7 | A | -0.1827 -0.1890 -0.0456 | 0.068 | 0.073 | 0.004 | 0.018 | 0.017 | 0.071 | 0.049 |
| 129.4 | A | 0.0470 -0.1921 -0.0821 | 0.004 | 0.075 | 0.014 | 0.032 | -0.008 | -0.018 | 0.031 |
| 131.1 | A | -0.1090 0.3818 0.0374 | 0.023 | 0.288 | 0.003 | 0.028 | -0.008 | -0.082 | 0.105 |
| 131.3 | A | -0.0911 0.1641 -0.1777 | 0.016 | 0.053 | 0.062 | -0.057 | 0.032 | -0.029 | 0.044 |
| 132.8 | A | 0.1602 0.1292 0.1348 | 0.049 | 0.032 | 0.035 | 0.034 | 0.042 | 0.040 | 0.039 |
| 134.4 | A | -0.3442 0.0296 -0.0693 | 0.223 | 0.002 | 0.009 | -0.004 | 0.045 | -0.019 | 0.078 |
| 136.5 | A | -0.0102 -0.1879 0.0010 | 0.000 | 0.064 | 0.000 | 0.000 | 0.000 | 0.003 | 0.021 |
| 137.8 | A | -0.0010 0.3143 -0.0417 | 0.000 | 0.177 | 0.003 | -0.023 | 0.000 | -0.001 | 0.060 |
| 138.5 | A | -0.0824 0.5683 0.1746 | 0.012 | 0.572 | 0.054 | 0.176 | -0.025 | -0.083 | 0.213 |
| 140.6 | A | -0.2017 0.3087 0.0531 | 0.070 | 0.164 | 0.005 | 0.028 | -0.018 | -0.107 | 0.079 |
| 140.7 | A | 0.0811 0.1569 0.1467 | 0.011 | 0.042 | 0.037 | 0.039 | 0.020 | 0.022 | 0.030 |
| 142.3 | A | 0.5781 0.2420 0.0108 | 0.560 | 0.098 | 0.000 | 0.004 | 0.010 | 0.235 | 0.220 |
| 142.7 | A | 0.1448 -0.1784 -0.0657 | 0.035 | 0.053 | 0.007 | 0.020 | -0.016 | -0.043 | 0.032 |
| 145.0 | A | 0.0350 -0.0310 -0.0733 | 0.002 | 0.002 | 0.009 | 0.004 | -0.004 | -0.002 | 0.004 |
| 145.9 | A | 0.3729 -0.2747 0.0302 | 0.222 | 0.120 | 0.001 | -0.013 | 0.018 | -0.163 | 0.115 |
| 147.3 | A | 0.1646 0.1711 -0.2121 | 0.042 | 0.046 | 0.070 | -0.057 | -0.055 | 0.044 | 0.053 |
| 147.5 | A | -0.0617 0.1465 -0.0601 | 0.006 | 0.033 | 0.006 | -0.014 | 0.006 | -0.014 | 0.015 |
| 149.7 | A | -0.1114 0.1126 -0.2015 | 0.019 | 0.019 | 0.062 | -0.034 | 0.034 | -0.019 | 0.033 |
| 151.2 | A | -0.2512 0.2382 0.0220 | 0.094 | 0.084 | 0.001 | 0.008 | -0.008 | -0.089 | 0.060 |
| 153.3 | A | 0.1271 -0.0012 -0.4286 | 0.023 | 0.000 | 0.265 | 0.001 | -0.079 | 0.000 | 0.096 |
| 155.9 | A | 0.1472 0.0947 -0.5206 | 0.030 | 0.013 | 0.379 | -0.069 | -0.107 | 0.019 | 0.141 |
| 157.6 | A | -0.0137 0.0353 -0.0312 | 0.000 | 0.002 | 0.001 | -0.002 | 0.001 | -0.001 | 0.001 |
| 158.0 | A | 0.0663 0.0220 0.3005 | 0.006 | 0.001 | 0.123 | 0.009 | 0.027 | 0.002 | 0.043 |
| 159.9 | A | -0.0834 -0.0431 -0.1743 | 0.009 | 0.002 | 0.040 | 0.010 | 0.019 | 0.005 | 0.017 |
| 160.9 | A | -0.0521 -0.1015 -0.5256 | 0.004 | 0.014 | 0.362 | 0.070 | 0.036 | 0.007 | 0.126 |
| 162.8 | A | 0.0191 -0.0080 0.5792 | 0.000 | 0.000 | 0.430 | -0.006 | 0.014 | 0.000 | 0.143 |
| 163.5 | A | -0.2060 -0.0390 -0.1549 | 0.054 | 0.002 | 0.030 | 0.008 | 0.041 | 0.010 | 0.029 |
| 165.1 | A | 0.0733 0.0475 0.1783 | 0.007 | 0.003 | 0.040 | 0.011 | 0.016 | 0.004 | 0.016 |
| 165.5 | A | 0.1822 0.0843 0.0160 | 0.041 | 0.009 | 0.000 | 0.002 | 0.004 | 0.019 | 0.017 |
| 167.1 | A | -0.0465 -0.1279 0.2340 | 0.003 | 0.020 | 0.067 | -0.036 | -0.013 | 0.007 | 0.030 |
| 167.4 | A | -0.0299 -0.0630 0.0432 | 0.001 | 0.005 | 0.002 | -0.003 | -0.002 | 0.002 | 0.003 |
| 169.9 | A | 0.0014 -0.1076 0.2076 | 0.000 | 0.014 | 0.051 | -0.026 | 0.000 | 0.000 | 0.021 |
| 171.0 | A | -0.0138 0.0008 0.1149 | 0.000 | 0.000 | 0.015 | 0.000 | -0.002 | 0.000 | 0.005 |
| 172.5 | A | -0.0068 0.1645 -0.1581 | 0.000 | 0.031 | 0.029 | -0.030 | 0.001 | -0.001 | 0.020 |
| 174.0 | A | 0.0218 -0.0604 0.0156 | 0.001 | 0.004 | 0.000 | -0.001 | 0.000 | -0.001 | 0.002 |
| 175.3 | A | 0.0209 -0.1376 0.0889 | 0.000 | 0.021 | 0.009 | -0.014 | 0.002 | -0.003 | 0.010 |
| 178.1 | A | 0.1157 -0.0509 -0.1697 | 0.014 | 0.003 | 0.031 | 0.009 | -0.021 | -0.006 | 0.016 |
| 178.6 | A | 0.0685 -0.0594 -0.0265 | 0.005 | 0.004 | 0.001 | 0.002 | -0.002 | -0.004 | 0.003 |
| 181.4 | A | -0.1363 -0.1464 0.0146 | 0.019 | 0.022 | 0.000 | -0.002 | -0.002 | 0.021 | 0.014 |
| 181.9 | A | 0.0075 0.1023 -0.0245 | 0.000 | 0.011 | 0.001 | -0.003 | 0.000 | 0.001 | 0.004 |
| 183.0 | A | 0.1774 -0.0296 0.0816 | 0.032 | 0.001 | 0.007 | -0.002 | 0.015 | -0.005 | 0.013 |
| 184.6 | A | -0.0213 0.0377 0.1018 | 0.000 | 0.001 | 0.010 | 0.004 | -0.002 | -0.001 | 0.004 |
| 185.3 | A | -0.0274 -0.0551 -0.0033 | 0.001 | 0.003 | 0.000 | 0.000 | 0.000 | 0.001 | 0.001 |
| 187.0 | A | -0.0425 -0.0296 0.0485 | 0.002 | 0.001 | 0.002 | -0.001 | -0.002 | 0.001 | 0.002 |
| 188.1 | A | -0.0181 0.0113 -0.0118 | 0.000 | 0.000 | 0.000 | 0.000 | 0.000 | 0.000 | 0.000 |
| 188.7 | A | 0.0433 0.1230 0.0311 | 0.002 | 0.014 | 0.001 | 0.004 | 0.001 | 0.005 | 0.006 |
| 189.5 | A | 0.0269 0.0763 -0.1691 | 0.001 | 0.005 | 0.027 | -0.012 | -0.004 | 0.002 | 0.011 |
| 191.1 | A | 0.0111 -0.0764 -0.0366 | 0.000 | 0.005 | 0.001 | 0.003 | 0.000 | -0.001 | 0.002 |
| 192.4 | A | -0.1814 -0.0664 -0.0305 | 0.030 | 0.004 | 0.001 | 0.002 | 0.005 | 0.011 | 0.012 |
| 192.9 | A | 0.0275 0.1170 -0.0688 | 0.001 | 0.012 | 0.004 | -0.007 | -0.002 | 0.003 | 0.006 |
| 193.8 | A | -0.0072 -0.0256 0.0713 | 0.000 | 0.001 | 0.005 | -0.002 | 0.000 | 0.000 | 0.002 |
| 196.4 | A | 0.0752 -0.0003 0.1682 | 0.005 | 0.000 | 0.025 | 0.000 | 0.011 | 0.000 | 0.010 |
| 200.1 | A | -0.0039 -0.0011 0.0895 | 0.000 | 0.000 | 0.007 | 0.000 | 0.000 | 0.000 | 0.002 |
| 202.2 | A | -0.0251 0.0208 -0.0129 | 0.001 | 0.000 | 0.000 | 0.000 | 0.000 | 0.000 | 0.000 |
| 202.7 | A | 0.0156 0.0020 0.0263 | 0.000 | 0.000 | 0.001 | 0.000 | 0.000 | 0.000 | 0.000 |
| 204.6 | A | -0.0654 0.0090 -0.0812 | 0.003 | 0.000 | 0.005 | -0.001 | 0.004 | 0.000 | 0.003 |
| 206.9 | A | 0.0691 -0.0201 -0.0263 | 0.004 | 0.000 | 0.001 | 0.000 | -0.001 | -0.001 | 0.002 |
| 210.2 | A | 0.1942 0.1415 0.0033 | 0.029 | 0.015 | 0.000 | 0.000 | 0.000 | 0.021 | 0.015 |
| 213.0 | A | 0.2750 0.1423 -0.0228 | 0.057 | 0.015 | 0.000 | -0.002 | -0.005 | 0.029 | 0.024 |
| 215.9 | A | 0.0815 0.0919 -0.0454 | 0.005 | 0.006 | 0.002 | -0.003 | -0.003 | 0.005 | 0.004 |
| 217.8 | A | -0.2037 -0.0785 0.0239 | 0.030 | 0.004 | 0.000 | -0.001 | -0.003 | 0.011 | 0.011 |
| 227.8 | A | 0.0780 -0.0257 0.0700 | 0.004 | 0.000 | 0.003 | -0.001 | 0.004 | -0.001 | 0.003 |
| 232.1 | A | -0.0404 -0.2402 0.0578 | 0.001 | 0.036 | 0.002 | -0.009 | -0.001 | 0.006 | 0.013 |
| 234.8 | A | 0.0900 0.1280 -0.0350 | 0.005 | 0.010 | 0.001 | -0.003 | -0.002 | 0.007 | 0.005 |
| 244.3 | A | -0.4608 0.6861 -0.0371 | 0.121 | 0.268 | 0.001 | -0.014 | 0.010 | -0.180 | 0.130 |
| 251.1 | A | 0.5295 0.4237 0.0392 | 0.151 | 0.097 | 0.001 | 0.009 | 0.011 | 0.121 | 0.083 |
| 264.6 | A | -0.0158 -0.5590 -0.0345 | 0.000 | 0.151 | 0.001 | 0.009 | 0.000 | 0.004 | 0.051 |
| 276.2 | A | 0.5254 -0.5053 -0.0085 | 0.123 | 0.114 | 0.000 | 0.002 | -0.002 | -0.118 | 0.079 |
| 283.3 | A | -0.2816 -0.4310 0.0754 | 0.034 | 0.079 | 0.002 | -0.014 | -0.009 | 0.051 | 0.038 |
| 287.2 | A | -0.3499 -0.0821 -0.2178 | 0.050 | 0.003 | 0.020 | 0.007 | 0.031 | 0.012 | 0.024 |
| 291.0 | A | 0.1055 0.3574 0.1367 | 0.004 | 0.051 | 0.007 | 0.020 | 0.006 | 0.015 | 0.021 |
| 302.8 | A | -0.5120 0.0176 -0.0982 | 0.097 | 0.000 | 0.004 | -0.001 | 0.019 | -0.003 | 0.034 |
| 312.8 | A | -0.1769 0.0660 0.1469 | 0.011 | 0.002 | 0.007 | 0.003 | -0.009 | -0.004 | 0.007 |
| 315.5 | A | 0.0246 -0.0571 0.1273 | 0.000 | 0.001 | 0.006 | -0.002 | 0.001 | 0.000 | 0.002 |
| 324.2 | A | -0.0277 0.2605 -0.0560 | 0.000 | 0.022 | 0.001 | -0.005 | 0.001 | -0.002 | 0.008 |
| 327.4 | A | -0.2503 0.0828 0.1436 | 0.020 | 0.002 | 0.007 | 0.004 | -0.011 | -0.007 | 0.010 |
| 335.1 | A | 0.0057 0.1382 0.1072 | 0.000 | 0.006 | 0.003 | 0.004 | 0.000 | 0.000 | 0.003 |
| 344.1 | A | 0.0336 -0.1253 -0.5637 | 0.000 | 0.005 | 0.091 | 0.020 | -0.005 | -0.001 | 0.032 |
| 357.6 | A | 0.1398 -0.0486 -0.0536 | 0.005 | 0.001 | 0.001 | 0.001 | -0.002 | -0.002 | 0.002 |
| 362.0 | A | -0.0647 0.1088 0.1569 | 0.001 | 0.003 | 0.006 | 0.004 | -0.003 | -0.002 | 0.004 |
| 372.1 | A | 0.0365 -0.0294 -0.1838 | 0.000 | 0.000 | 0.008 | 0.001 | -0.002 | 0.000 | 0.003 |
| 457.1 | A | 0.0340 0.0490 0.0016 | 0.000 | 0.000 | 0.000 | 0.000 | 0.000 | 0.000 | 0.000 |
| 505.8 | A | -0.7375 -0.4343 0.1611 | 0.072 | 0.025 | 0.003 | -0.009 | -0.016 | 0.042 | 0.034 |
| 544.1 | A | -0.1981 0.7123 0.1588 | 0.004 | 0.058 | 0.003 | 0.013 | -0.004 | -0.016 | 0.022 |
| 654.2 | A | 0.1033 0.1784 -0.0098 | 0.001 | 0.003 | 0.000 | 0.000 | 0.000 | 0.001 | 0.001 |

With ε∞, the static permittivity is:

```
11.234  -0.258   0.245
-0.258   9.437   0.070
 0.245   0.070   8.528
```

Its principal values are 8.50, 9.41 and 11.29, with a mean of 9.73, of which the lattice gives 61%. It is the value at fixed cell shape, harmonic and at 0 K.

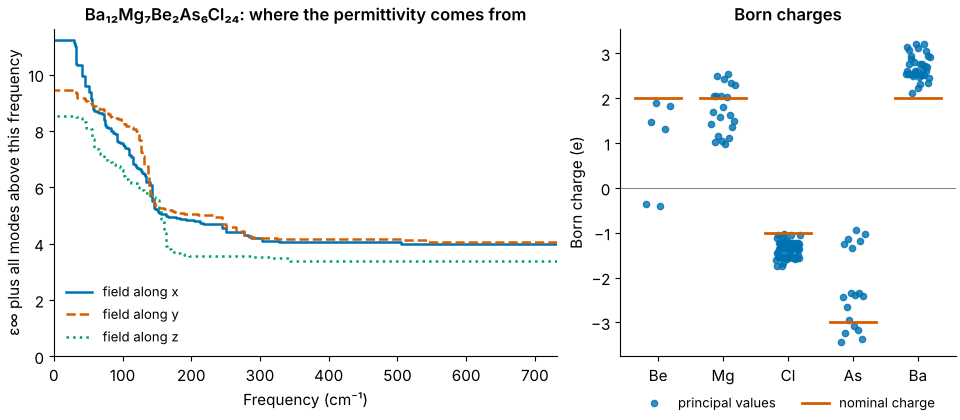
Left: the diagonal entries of the permittivity of polymorph F1 of Ba12Mg7Be2As6Cl24, as ε∞ plus what each real polar mode adds, summed from the highest mode down, so that they reach the static values at zero frequency. Right: the three principal values of the Born charge of each site, by element.

## Longitudinal modes

A long longitudinal wave of polarisation carries its own field, which stiffens it. For a wave along the unit vector q, the dynamical matrix gains 4π(e²/4πε₀) (q·p)(q·p)′/(V q·ε∞·q) between any two polar modes. The table has the polar modes' frequencies in cm⁻¹, in order, without that field and for waves along each axis. A row needn't be one mode throughout, since the field mixes them.

| No field | q along x | q along y | q along z |
| --- | --- | --- | --- |
| 28.7 | 28.8 | 28.8 | 28.7 |
| 30.7 | 30.7 | 30.7 | 30.7 |
| 32.5 | 33.3 | 32.5 | 32.5 |
| 34.1 | 34.2 | 34.4 | 34.1 |
| 38.6 | 38.7 | 38.6 | 38.7 |
| 40.8 | 40.8 | 40.8 | 40.8 |
| 41.8 | 42.3 | 41.8 | 41.9 |
| 45.1 | 45.8 | 45.2 | 45.2 |
| 46.9 | 46.9 | 47.0 | 47.3 |
| 50.1 | 50.1 | 50.1 | 50.1 |
| 51.3 | 51.6 | 51.3 | 51.3 |
| 53.9 | 54.1 | 54.0 | 53.9 |
| 54.5 | 54.7 | 54.5 | 54.5 |
| 55.2 | 55.7 | 55.4 | 55.2 |
| 56.1 | 56.1 | 56.1 | 56.4 |
| 56.5 | 57.1 | 56.6 | 56.9 |
| 58.0 | 58.4 | 58.0 | 58.1 |
| 58.9 | 59.1 | 58.9 | 60.1 |
| 61.6 | 61.7 | 61.7 | 61.7 |
| 62.8 | 62.8 | 62.9 | 62.8 |
| 65.1 | 65.3 | 65.2 | 65.1 |
| 65.5 | 65.5 | 65.5 | 66.1 |
| 66.4 | 66.4 | 66.4 | 66.4 |
| 67.3 | 67.3 | 67.3 | 67.4 |
| 70.1 | 70.2 | 70.2 | 70.2 |
| 71.0 | 71.1 | 71.1 | 71.2 |
| 72.4 | 72.6 | 72.5 | 72.6 |
| 72.8 | 72.8 | 72.9 | 73.3 |
| 73.4 | 73.6 | 73.6 | 73.7 |
| 74.0 | 74.9 | 74.0 | 74.0 |
| 76.3 | 76.7 | 76.4 | 76.4 |
| 78.4 | 78.7 | 78.7 | 78.5 |
| 82.3 | 82.3 | 82.4 | 82.3 |
| 84.0 | 84.3 | 84.1 | 84.0 |
| 84.4 | 84.5 | 84.6 | 84.8 |
| 86.4 | 86.7 | 86.4 | 86.5 |
| 88.9 | 89.1 | 88.9 | 89.0 |
| 91.5 | 92.4 | 91.6 | 91.5 |
| 93.1 | 93.7 | 93.1 | 93.2 |
| 96.2 | 96.2 | 96.2 | 96.2 |
| 96.6 | 96.6 | 96.6 | 96.9 |
| 98.4 | 98.4 | 98.4 | 98.6 |
| 99.2 | 99.2 | 99.2 | 99.2 |
| 100.3 | 100.6 | 100.3 | 100.4 |
| 101.6 | 101.7 | 101.6 | 102.3 |
| 102.9 | 103.0 | 103.4 | 103.2 |
| 104.3 | 104.7 | 104.3 | 105.1 |
| 105.7 | 105.7 | 105.9 | 105.7 |
| 106.7 | 106.7 | 106.7 | 106.8 |
| 108.3 | 108.4 | 108.3 | 108.4 |
| 109.9 | 110.8 | 110.0 | 110.6 |
| 111.1 | 111.2 | 111.1 | 111.1 |
| 112.0 | 112.2 | 112.1 | 112.3 |
| 113.0 | 113.2 | 113.1 | 113.2 |
| 114.8 | 114.9 | 114.8 | 114.9 |
| 115.9 | 115.9 | 115.9 | 115.9 |
| 116.0 | 117.1 | 116.2 | 116.0 |
| 117.9 | 118.3 | 117.9 | 117.9 |
| 119.5 | 120.1 | 119.7 | 119.5 |
| 120.5 | 120.9 | 120.5 | 121.1 |
| 121.9 | 121.9 | 122.0 | 122.1 |
| 123.3 | 123.3 | 123.5 | 123.4 |
| 123.8 | 124.0 | 124.3 | 124.2 |
| 126.3 | 126.4 | 126.8 | 126.6 |
| 127.1 | 127.5 | 127.8 | 127.2 |
| 128.7 | 129.1 | 128.9 | 128.7 |
| 129.4 | 129.5 | 129.7 | 129.5 |
| 131.1 | 131.2 | 131.3 | 131.1 |
| 131.3 | 131.4 | 132.5 | 131.7 |
| 132.8 | 133.0 | 133.3 | 133.2 |
| 134.4 | 135.8 | 134.4 | 134.5 |
| 136.5 | 136.5 | 136.6 | 136.5 |
| 137.8 | 137.8 | 137.9 | 137.8 |
| 138.5 | 138.5 | 140.1 | 138.8 |
| 140.6 | 140.7 | 140.7 | 140.6 |
| 140.7 | 140.8 | 141.9 | 141.0 |
| 142.3 | 142.6 | 142.6 | 142.3 |
| 142.7 | 144.7 | 144.9 | 142.7 |
| 145.0 | 145.1 | 145.1 | 145.1 |
| 145.9 | 147.1 | 146.9 | 145.9 |
| 147.3 | 147.5 | 147.4 | 147.4 |
| 147.5 | 149.4 | 149.5 | 147.6 |
| 149.7 | 150.4 | 150.5 | 149.9 |
| 151.2 | 153.0 | 153.3 | 151.2 |
| 153.3 | 155.3 | 155.6 | 154.0 |
| 155.9 | 157.6 | 157.6 | 157.1 |
| 157.6 | 157.8 | 158.0 | 157.6 |
| 158.0 | 159.3 | 159.7 | 158.7 |
| 159.9 | 160.6 | 160.3 | 160.0 |
| 160.9 | 161.3 | 162.8 | 161.8 |
| 162.8 | 162.8 | 163.0 | 163.4 |
| 163.5 | 164.6 | 163.8 | 165.0 |
| 165.1 | 165.2 | 165.2 | 165.5 |
| 165.5 | 167.0 | 165.9 | 166.7 |
| 167.1 | 167.4 | 167.4 | 167.4 |
| 167.4 | 169.9 | 168.4 | 169.6 |
| 169.9 | 170.7 | 170.5 | 170.9 |
| 171.0 | 171.1 | 171.0 | 172.2 |
| 172.5 | 172.5 | 173.5 | 174.0 |
| 174.0 | 174.0 | 174.3 | 175.2 |
| 175.3 | 175.3 | 176.6 | 177.6 |
| 178.1 | 178.4 | 178.2 | 178.6 |
| 178.6 | 178.9 | 178.9 | 181.4 |
| 181.4 | 181.8 | 181.7 | 181.9 |
| 181.9 | 181.9 | 182.8 | 182.8 |
| 183.0 | 184.4 | 183.2 | 184.4 |
| 184.6 | 184.7 | 184.7 | 185.3 |
| 185.3 | 185.4 | 185.4 | 186.9 |
| 187.0 | 187.1 | 187.0 | 188.0 |
| 188.1 | 188.1 | 188.1 | 188.4 |
| 188.7 | 188.8 | 189.1 | 188.8 |
| 189.5 | 189.5 | 189.8 | 191.1 |
| 191.1 | 191.1 | 191.3 | 192.3 |
| 192.4 | 192.9 | 192.5 | 192.7 |
| 192.9 | 193.5 | 193.6 | 193.6 |
| 193.8 | 193.9 | 193.9 | 195.3 |
| 196.4 | 196.6 | 196.4 | 199.7 |
| 200.1 | 200.1 | 200.1 | 202.2 |
| 202.2 | 202.2 | 202.2 | 202.7 |
| 202.7 | 202.7 | 202.7 | 204.1 |
| 204.6 | 204.7 | 204.6 | 206.9 |
| 206.9 | 207.0 | 206.9 | 210.2 |
| 210.2 | 210.7 | 210.6 | 212.2 |
| 213.0 | 214.5 | 213.4 | 213.4 |
| 215.9 | 216.1 | 216.1 | 216.4 |
| 217.8 | 219.1 | 217.9 | 218.0 |
| 227.8 | 227.9 | 227.8 | 228.2 |
| 232.1 | 232.1 | 232.7 | 232.3 |
| 234.8 | 234.9 | 235.0 | 234.9 |
| 244.3 | 246.2 | 248.0 | 244.3 |
| 251.1 | 257.0 | 255.0 | 251.1 |
| 264.6 | 264.6 | 269.1 | 264.7 |
| 276.2 | 279.6 | 279.8 | 276.2 |
| 283.3 | 284.5 | 286.9 | 283.4 |
| 287.2 | 290.1 | 288.1 | 288.1 |
| 291.0 | 291.8 | 299.9 | 291.5 |
| 302.8 | 309.0 | 302.8 | 303.0 |
| 312.8 | 314.5 | 312.9 | 313.2 |
| 315.5 | 315.6 | 315.6 | 315.9 |
| 324.2 | 324.3 | 325.9 | 324.3 |
| 327.4 | 329.2 | 327.8 | 327.8 |
| 335.1 | 335.1 | 335.6 | 335.2 |
| 344.1 | 344.1 | 344.5 | 350.1 |
| 357.6 | 357.9 | 357.6 | 357.6 |
| 362.0 | 362.0 | 362.2 | 362.6 |
| 372.1 | 372.1 | 372.1 | 372.9 |
| 457.1 | 457.1 | 457.2 | 457.1 |
| 505.8 | 511.0 | 507.4 | 506.1 |
| 544.1 | 544.5 | 548.7 | 544.3 |
| 654.2 | 654.3 | 654.5 | 654.2 |

The Lyddane–Sachs–Teller relation checks the bookkeeping: the product of the squared frequencies with the field, over that without it, has to equal ε(0)/ε∞ along q. Along x the product is 2.814, and 11.234/3.992 = 2.814. Along y the product is 2.321, and 9.437/4.065 = 2.321. Along z the product is 2.523, and 8.528/3.380 = 2.523.

Over all directions the highest polar vibration reaches 655 cm⁻¹, against 654 without the field.

## Error bars

The mean of ε∞ is 3.81 ± 0.02. Worked out again, it changes by 0.013 with ε∞ raised by the program's estimate of its error.

The mean static permittivity is 9.73 ± 0.06. Worked out again, it changes by 0.019 with every frequency raised by 0.14%, as the tests moved the first frozen mode, with its noise added in quadrature; by 0.048 with the Born charges raised by the program's estimate of their error; by 0.013 with ε∞ raised by the program's estimate of its error. In quadrature those give 0.054.

The error bars are numerical, and rounded up. They leave out the functional's own error, which is usually the larger, and all effects of temperature.

```
Our DFT code, r²SCAN, ε∞ and the Born charges: 51 atoms (P1 at rest), 3×2×1 k-points, 500 eV, 10 s on one NVIDIA H100 GPU
```

## Limits

The static value is harmonic, at 0 K and fixed cell shape, and leaves out any conduction by ions or electrons.
